# Local structure and the atoms' vibrations: KRbV3AgO9, polymorph F1

The nominal charges in KRbV3AgO9 are K +1, Rb +1, V +5, Ag +1 and O -2.

The phonons here are calculated in the learned interatomic potential that was used for the structure search.

Total scattering and X-ray absorption fine structure see distances between atoms, blurred by vibration. Neighbours tend to move together, so the blur is less than their separate motions would give. For two atoms joined by the unit vector d, the mean square relative displacement is σ² = d·U₁·d + d·U₂·d − 2⟨(d·u₁)(d·u₂)⟩, where U is an atom's own mean square displacement and the last term is summed over all the phonons with their phases.

Polymorph F1 is an ensemble of orderings. This covers ordering F1-1 (C2/c, 60 atoms), ordering F1-3 (P1, 60 atoms) and ordering F1-11 (C2, 60 atoms), which stand for 81%, 14% and 5% of its weight at 300 K, each for itself and for any uncalculated orderings that are assigned to it.

## Ordering F1-1

The phonons are the learned potential's, from a supercell of 2700 atoms and a mesh of 6×6×6 wave vectors. Distances are those of its static structure, with no thermal expansion.

### Near contacts

Each row is a set of contacts that symmetry makes equal, in the first shell of its two elements. Two elements are listed if their shortest distance is within 1.25 times the larger of their nearest-neighbour distances. A shell ends at the widest gap in their distances that begins within 1.35 times the shortest. σ² is in Å². The last column is the share of the two atoms' separate motion at 300 K that their moving together removes.

| Pair | Length (Å) | In the primitive cell | σ² at 20 K | σ² at 100 K | σ² at 200 K | σ² at 300 K | σ² at 450 K | σ² at 600 K | Correlation |
| --- | --- | --- | --- | --- | --- | --- | --- | --- | --- |
| K–O | 2.625 | 4 | 0.0058 | 0.0067 | 0.0095 | 0.0130 | 0.0186 | 0.0243 | 64% |
| K–O | 2.662 | 4 | 0.0063 | 0.0075 | 0.0111 | 0.0153 | 0.0220 | 0.0289 | 67% |
| K–O | 2.672 | 4 | 0.0055 | 0.0072 | 0.0113 | 0.0159 | 0.0230 | 0.0302 | 59% |
| K–O | 2.673 | 4 | 0.0060 | 0.0073 | 0.0108 | 0.0149 | 0.0215 | 0.0282 | 60% |
| K–O | 2.868 | 4 | 0.0076 | 0.0106 | 0.0172 | 0.0245 | 0.0358 | 0.0473 | 39% |
| K–O | 2.896 | 4 | 0.0088 | 0.0123 | 0.0202 | 0.0290 | 0.0425 | 0.0562 | 35% |
| K–O | 2.947 | 4 | 0.0108 | 0.0174 | 0.0302 | 0.0438 | 0.0648 | 0.0859 | 22% |
| V–O | 1.638 | 4 | 0.0015 | 0.0015 | 0.0015 | 0.0015 | 0.0017 | 0.0019 | 95% |
| V–O | 1.641 | 4 | 0.0015 | 0.0015 | 0.0015 | 0.0016 | 0.0017 | 0.0019 | 94% |
| V–O | 1.646 | 4 | 0.0015 | 0.0015 | 0.0015 | 0.0016 | 0.0017 | 0.0019 | 94% |
| V–O | 1.647 | 4 | 0.0015 | 0.0015 | 0.0015 | 0.0016 | 0.0017 | 0.0019 | 95% |
| V–O | 1.647 | 4 | 0.0015 | 0.0015 | 0.0015 | 0.0016 | 0.0017 | 0.0019 | 94% |
| V–O | 1.655 | 4 | 0.0015 | 0.0016 | 0.0016 | 0.0016 | 0.0018 | 0.0020 | 94% |
| V–O | 1.805 | 4 | 0.0020 | 0.0020 | 0.0021 | 0.0023 | 0.0027 | 0.0033 | 90% |
| V–O | 1.806 | 4 | 0.0020 | 0.0020 | 0.0021 | 0.0023 | 0.0027 | 0.0033 | 90% |
| V–O | 1.806 | 4 | 0.0020 | 0.0020 | 0.0021 | 0.0023 | 0.0027 | 0.0033 | 92% |
| V–O | 1.809 | 4 | 0.0020 | 0.0021 | 0.0022 | 0.0023 | 0.0028 | 0.0034 | 92% |
| V–O | 1.809 | 4 | 0.0020 | 0.0020 | 0.0021 | 0.0023 | 0.0027 | 0.0032 | 90% |
| V–O | 1.811 | 4 | 0.0020 | 0.0021 | 0.0021 | 0.0023 | 0.0028 | 0.0033 | 91% |
| Rb–O | 2.851 | 4 | 0.0059 | 0.0079 | 0.0125 | 0.0177 | 0.0257 | 0.0339 | 58% |
| Rb–O | 2.853 | 4 | 0.0059 | 0.0080 | 0.0126 | 0.0179 | 0.0260 | 0.0344 | 59% |
| Rb–O | 2.960 | 4 | 0.0078 | 0.0118 | 0.0198 | 0.0285 | 0.0419 | 0.0555 | 38% |
| Rb–O | 2.971 | 4 | 0.0078 | 0.0116 | 0.0195 | 0.0281 | 0.0413 | 0.0547 | 35% |
| Rb–O | 2.973 | 4 | 0.0069 | 0.0099 | 0.0162 | 0.0231 | 0.0338 | 0.0447 | 38% |
| Rb–O | 2.983 | 4 | 0.0069 | 0.0106 | 0.0178 | 0.0256 | 0.0376 | 0.0498 | 49% |
| Rb–O | 3.016 | 4 | 0.0072 | 0.0115 | 0.0195 | 0.0281 | 0.0414 | 0.0548 | 46% |
| Rb–O | 3.034 | 4 | 0.0075 | 0.0113 | 0.0189 | 0.0272 | 0.0400 | 0.0530 | 32% |
| Rb–O | 3.668 | 4 | 0.0134 | 0.0332 | 0.0626 | 0.0927 | 0.1382 | 0.1839 | −23% |
| Rb–O | 3.679 | 4 | 0.0134 | 0.0331 | 0.0623 | 0.0922 | 0.1375 | 0.1829 | −22% |
| Rb–O | 3.682 | 4 | 0.0124 | 0.0286 | 0.0533 | 0.0787 | 0.1173 | 0.1560 | −4% |
| Rb–O | 3.732 | 4 | 0.0130 | 0.0307 | 0.0575 | 0.0850 | 0.1267 | 0.1686 | −9% |
| Ag–O | 2.351 | 4 | 0.0042 | 0.0062 | 0.0101 | 0.0143 | 0.0208 | 0.0274 | 62% |
| Ag–O | 2.366 | 4 | 0.0049 | 0.0065 | 0.0100 | 0.0140 | 0.0203 | 0.0268 | 65% |
| Ag–O | 2.441 | 4 | 0.0053 | 0.0086 | 0.0147 | 0.0211 | 0.0310 | 0.0410 | 48% |
| Ag–O | 2.475 | 4 | 0.0058 | 0.0087 | 0.0143 | 0.0205 | 0.0300 | 0.0396 | 54% |
| Ag–O | 2.560 | 4 | 0.0072 | 0.0121 | 0.0210 | 0.0305 | 0.0449 | 0.0596 | 34% |
| Ag–O | 2.562 | 4 | 0.0071 | 0.0117 | 0.0202 | 0.0293 | 0.0431 | 0.0572 | 37% |
| Rb–Ag | 3.563 | 4 | 0.0047 | 0.0100 | 0.0188 | 0.0279 | 0.0416 | 0.0554 | 39% |
| Rb–Ag | 4.309 | 4 | 0.0041 | 0.0083 | 0.0154 | 0.0227 | 0.0339 | 0.0450 | 28% |

Where a shell is narrow, a measurement sees its thermal σ² and the static variance of its lengths added together. By kind, and split at any gap of over 0.2 Å, these are:

| Pair | Contacts in the primitive cell | Mean length (Å) | Static variance (Å²) | Thermal σ² at 20 K (Å²) | At 300 K | Range of lengths (Å) | Range of σ² at 300 K |
| --- | --- | --- | --- | --- | --- | --- | --- |
| K–O | 28 | 2.763 | 0.0155 | 0.0073 | 0.0223 | 2.625 to 2.947 | 0.0130 to 0.0438 |
| V–O | 48 | 1.727 | 0.0066 | 0.0018 | 0.0019 | 1.638 to 1.811 | 0.0015 to 0.0023 |
| Rb–O from 2.85 Å | 32 | 2.955 | 0.0041 | 0.0070 | 0.0245 | 2.851 to 3.034 | 0.0177 to 0.0285 |
| Rb–O from 3.67 Å | 16 | 3.690 | 0.0006 | 0.0131 | 0.0872 | 3.668 to 3.732 | 0.0787 to 0.0927 |
| Ag–O | 24 | 2.459 | 0.0070 | 0.0058 | 0.0216 | 2.351 to 2.562 | 0.0140 to 0.0305 |
| Rb–Ag from 3.56 Å | 4 | 3.563 | 0.0000 | 0.0047 | 0.0279 | 3.563 to 3.563 | 0.0279 to 0.0279 |
| Rb–Ag from 4.31 Å | 4 | 4.309 | 0.0000 | 0.0041 | 0.0227 | 4.309 to 4.309 | 0.0227 to 0.0227 |

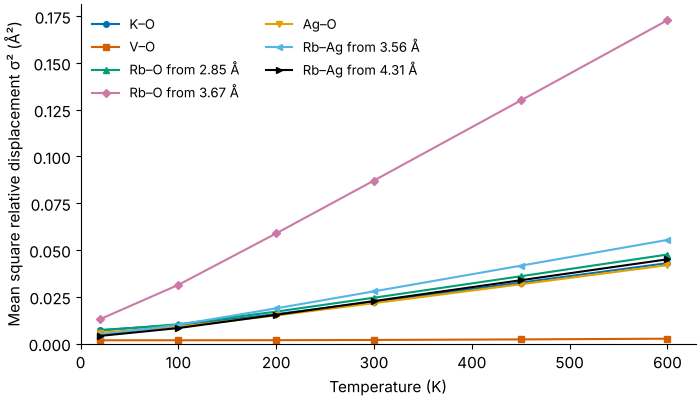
The mean σ² of each kind of near contact in ordering F1-1. A stiff bond has a small value that rises slowly.

### Pair distribution

Every pair within 13.5 Å adds a Gaussian of variance σ² at its distance. With ρᵢⱼ(r) the pairs of two elements per Å and per atom, each counted from both of its atoms, ρ the atoms per Å³ and w an element's weight, G(r) = Σ wᵢ·wⱼ·ρᵢⱼ(r)/(⟨w⟩²·r) − 4πr·ρ. Here ρ = 1/15.933. For X-rays w is taken as the atomic number, and for neutrons it is the natural element's scattering length in pymatgen's table. That length is negative for V, whose pairs with the other elements give negative peaks. At 300 K, in 1/Å²:

| r (Å) | X-rays | neutrons |
| --- | --- | --- |
| 1.20 | −0.95 | −0.95 |
| 1.30 | −1.03 | −1.03 |
| 1.40 | −1.10 | −1.10 |
| 1.50 | −1.18 | −1.18 |
| 1.60 | 0.54 | −1.54 |
| 1.70 | 0.18 | −1.58 |
| 1.80 | 1.11 | −1.82 |
| 1.90 | −1.11 | −1.56 |
| 2.00 | −1.56 | −1.56 |
| 2.10 | −1.56 | −1.55 |
| 2.20 | −1.35 | −1.28 |
| 2.30 | −0.95 | −0.78 |
| 2.40 | −0.71 | −0.45 |
| 2.50 | −0.77 | −0.38 |
| 2.60 | −0.81 | 0.33 |
| 2.70 | −0.56 | 2.68 |
| 2.80 | −0.26 | 5.05 |
| 2.90 | −0.42 | 4.25 |
| 3.00 | −1.00 | 1.37 |
| 3.10 | −1.42 | 0.04 |
| 3.20 | −1.48 | −0.28 |
| 3.30 | −0.57 | −0.20 |
| 3.40 | 0.89 | 0.06 |
| 3.50 | 1.94 | 0.29 |
| 3.60 | 3.44 | 0.33 |
| 3.70 | 4.00 | 0.11 |
| 3.80 | 3.14 | −0.29 |
| 3.90 | 1.84 | −0.75 |
| 4.00 | 0.63 | −1.12 |
| 4.10 | −0.17 | −1.38 |
| 4.20 | −0.40 | −1.56 |
| 4.30 | −0.43 | −1.65 |
| 4.40 | −0.48 | −1.56 |
| 4.50 | −0.42 | −1.25 |
| 4.60 | −0.45 | −0.65 |
| 4.70 | −0.53 | 0.17 |
| 4.80 | −0.31 | 0.92 |
| 4.90 | −0.10 | 1.33 |
| 5.00 | −0.23 | 1.37 |
| 5.10 | −0.59 | 1.19 |
| 5.20 | −0.92 | 0.86 |
| 5.30 | −1.10 | 0.43 |
| 5.40 | −1.10 | 0.17 |
| 5.50 | −0.97 | 0.30 |
| 5.60 | −0.84 | 0.65 |
| 5.70 | −0.80 | 0.87 |
| 5.80 | −0.92 | 0.71 |
| 5.90 | −1.02 | 0.18 |
| 6.00 | −0.70 | −0.35 |
| 6.10 | 0.15 | −0.64 |
| 6.20 | 1.13 | −0.69 |
| 6.30 | 1.67 | −0.65 |
| 6.40 | 1.52 | −0.70 |
| 6.50 | 0.82 | −0.89 |
| 6.60 | −0.04 | −1.04 |
| 6.70 | −0.68 | −1.02 |
| 6.80 | −0.88 | −0.82 |
| 6.90 | −0.71 | −0.53 |
| 7.00 | −0.23 | −0.22 |
| 7.10 | 0.60 | 0.13 |
| 7.20 | 1.58 | 0.50 |
| 7.30 | 2.33 | 0.88 |
| 7.40 | 2.48 | 1.20 |
| 7.50 | 1.97 | 1.36 |
| 7.60 | 1.18 | 1.25 |
| 7.70 | 0.37 | 0.88 |
| 7.80 | −0.46 | 0.33 |
| 7.90 | −1.18 | −0.19 |
| 8.00 | −1.65 | −0.50 |

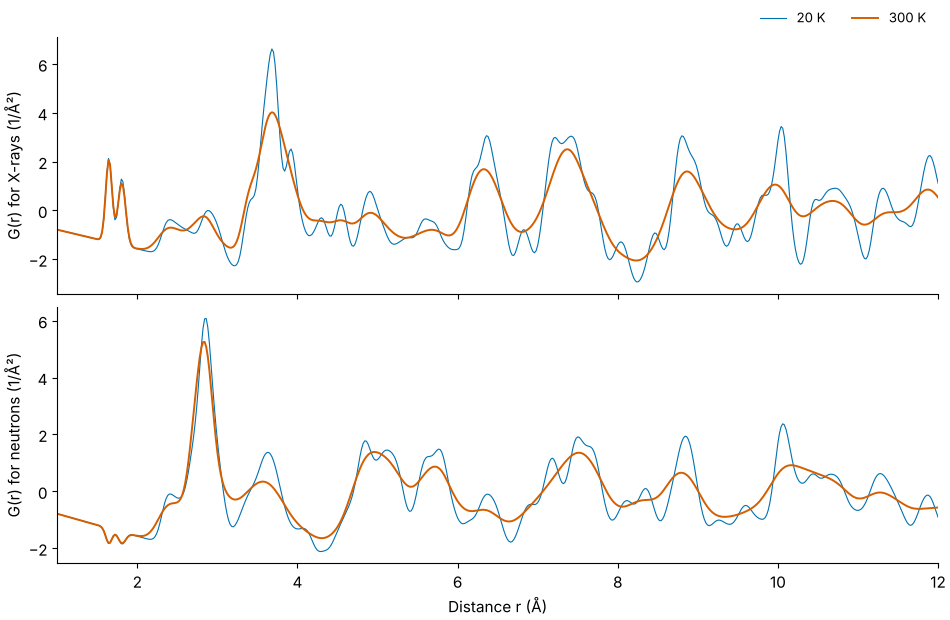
The reduced pair distribution function of ordering F1-1 at 20 and 300 K, weighted for X-rays and for neutrons. The peaks' widths come from harmonic vibration alone, with no instrument's blur.

### Kinetic energies and isotopes

An atom's kinetic energy K is half of its share of every mode's energy, and its mean force constant is its mass times its mean square angular frequency. K exceeds the classical 3kT/2 by an amount that, when hot, goes as the force constant over the mass, so among one element's sites the stiffest draws the heavy isotopes most. Modes too soft to count elsewhere are given their classical energy here. For a nominal isotope one unit heavier than the element's mean mass m, whether or not it has one, ln β = (K/kT − 3/2)/(m + 1), to first order in the mass. For the first site below at 300 K that is (54.234/25.852 − 1.5)/(16.00 + 1) = 35.17×10⁻³. Between two phases at equilibrium the difference of their 1000 ln β is the vibrational part of the fractionation, per thousand. In the heaviest elements the nucleus's size matters more.

| Element | Atoms | Nearest neighbour (Å) | K at 20 K (meV) | K at 300 K | K at 600 K | Force constant (N/m) | 1000 ln β at 300 K | At 600 K |
| --- | --- | --- | --- | --- | --- | --- | --- | --- |
| O | 4 | 1.646 | 36.151 | 54.234 | 86.583 | 245 | 35.17 | 10.27 |
| O | 4 | 1.641 | 36.748 | 54.371 | 86.649 | 247 | 35.48 | 10.35 |
| O | 4 | 1.638 | 36.908 | 54.719 | 86.896 | 254 | 36.27 | 10.63 |
| O | 4 | 1.805 | 40.225 | 54.849 | 86.563 | 239 | 36.57 | 10.25 |
| O | 4 | 1.806 | 40.401 | 54.940 | 86.602 | 240 | 36.78 | 10.29 |
| O | 4 | 1.806 | 39.794 | 54.880 | 86.628 | 242 | 36.64 | 10.32 |
| O | 4 | 1.647 | 38.188 | 54.818 | 86.858 | 252 | 36.50 | 10.58 |
| O | 4 | 1.655 | 37.461 | 54.246 | 86.481 | 241 | 35.20 | 10.15 |
| O | 4 | 1.647 | 38.584 | 54.985 | 86.954 | 254 | 36.88 | 10.69 |
| K | 2 | 2.673 | 11.861 | 40.119 | 78.234 | 42 | 1.29 | 0.33 |
| K | 2 | 2.625 | 13.634 | 40.597 | 78.477 | 57 | 1.76 | 0.44 |
| V | 4 | 1.646 | 37.430 | 54.575 | 86.617 | 776 | 11.76 | 3.37 |
| V | 4 | 1.641 | 37.088 | 54.379 | 86.491 | 765 | 11.62 | 3.33 |
| V | 4 | 1.638 | 37.375 | 54.610 | 86.653 | 780 | 11.79 | 3.39 |
| Rb | 4 | 2.851 | 8.104 | 39.425 | 77.882 | 44 | 0.29 | 0.07 |
| Ag | 4 | 2.351 | 7.265 | 39.330 | 77.835 | 48 | 0.20 | 0.05 |

## Ordering F1-3

The phonons are the learned potential's, from a supercell of 2700 atoms and a mesh of 6×6×6 wave vectors. Distances are those of its static structure, with no thermal expansion.

### Near contacts

Each row is a set of contacts that symmetry makes equal, in the first shell of its two elements. Two elements are listed if their shortest distance is within 1.25 times the larger of their nearest-neighbour distances. A shell ends at the widest gap in their distances that begins within 1.35 times the shortest. σ² is in Å². The last column is the share of the two atoms' separate motion at 300 K that their moving together removes.

| Pair | Length (Å) | In the primitive cell | σ² at 20 K | σ² at 100 K | σ² at 200 K | σ² at 300 K | σ² at 450 K | σ² at 600 K | Correlation |
| --- | --- | --- | --- | --- | --- | --- | --- | --- | --- |
| K–O | 2.620 | 1 | 0.0057 | 0.0066 | 0.0093 | 0.0127 | 0.0182 | 0.0238 | 65% |
| K–O | 2.621 | 1 | 0.0059 | 0.0067 | 0.0094 | 0.0128 | 0.0183 | 0.0240 | 66% |
| K–O | 2.624 | 1 | 0.0058 | 0.0068 | 0.0098 | 0.0134 | 0.0192 | 0.0252 | 71% |
| K–O | 2.627 | 1 | 0.0058 | 0.0067 | 0.0095 | 0.0130 | 0.0185 | 0.0242 | 65% |
| K–O | 2.630 | 1 | 0.0050 | 0.0064 | 0.0097 | 0.0135 | 0.0194 | 0.0254 | 64% |
| K–O | 2.631 | 1 | 0.0059 | 0.0069 | 0.0101 | 0.0138 | 0.0198 | 0.0260 | 71% |
| K–O | 2.634 | 1 | 0.0060 | 0.0069 | 0.0098 | 0.0134 | 0.0192 | 0.0252 | 64% |
| K–O | 2.642 | 1 | 0.0053 | 0.0067 | 0.0102 | 0.0141 | 0.0204 | 0.0267 | 64% |
| K–O | 2.649 | 1 | 0.0061 | 0.0072 | 0.0105 | 0.0144 | 0.0207 | 0.0272 | 68% |
| K–O | 2.652 | 1 | 0.0053 | 0.0069 | 0.0106 | 0.0148 | 0.0213 | 0.0280 | 63% |
| K–O | 2.666 | 1 | 0.0060 | 0.0072 | 0.0106 | 0.0146 | 0.0209 | 0.0275 | 62% |
| K–O | 2.669 | 1 | 0.0063 | 0.0076 | 0.0112 | 0.0156 | 0.0224 | 0.0294 | 66% |
| K–O | 2.675 | 1 | 0.0056 | 0.0074 | 0.0115 | 0.0161 | 0.0233 | 0.0306 | 60% |
| K–O | 2.677 | 1 | 0.0061 | 0.0074 | 0.0110 | 0.0152 | 0.0219 | 0.0287 | 60% |
| K–O | 2.758 | 1 | 0.0073 | 0.0096 | 0.0150 | 0.0212 | 0.0309 | 0.0408 | 55% |
| K–O | 2.771 | 1 | 0.0074 | 0.0099 | 0.0157 | 0.0223 | 0.0325 | 0.0429 | 50% |
| K–O | 2.860 | 1 | 0.0076 | 0.0107 | 0.0173 | 0.0246 | 0.0360 | 0.0476 | 40% |
| K–O | 2.867 | 1 | 0.0076 | 0.0106 | 0.0171 | 0.0244 | 0.0356 | 0.0470 | 39% |
| K–O | 2.887 | 1 | 0.0100 | 0.0154 | 0.0261 | 0.0378 | 0.0558 | 0.0739 | 31% |
| K–O | 2.888 | 1 | 0.0099 | 0.0148 | 0.0251 | 0.0363 | 0.0534 | 0.0708 | 31% |
| K–O | 2.893 | 1 | 0.0085 | 0.0125 | 0.0208 | 0.0299 | 0.0439 | 0.0581 | 41% |
| K–O | 2.905 | 1 | 0.0089 | 0.0128 | 0.0212 | 0.0304 | 0.0446 | 0.0591 | 33% |
| K–O | 2.905 | 1 | 0.0088 | 0.0124 | 0.0203 | 0.0290 | 0.0425 | 0.0562 | 34% |
| K–O | 2.908 | 1 | 0.0088 | 0.0125 | 0.0205 | 0.0294 | 0.0432 | 0.0571 | 33% |
| K–O | 2.911 | 1 | 0.0101 | 0.0152 | 0.0259 | 0.0374 | 0.0552 | 0.0731 | 29% |
| K–O | 2.925 | 1 | 0.0104 | 0.0162 | 0.0278 | 0.0404 | 0.0596 | 0.0790 | 26% |
| K–O | 2.991 | 1 | 0.0098 | 0.0152 | 0.0258 | 0.0373 | 0.0550 | 0.0728 | 20% |
| K–O | 3.006 | 1 | 0.0098 | 0.0165 | 0.0288 | 0.0419 | 0.0619 | 0.0820 | 25% |
| V–O | 1.636 | 1 | 0.0015 | 0.0015 | 0.0015 | 0.0015 | 0.0016 | 0.0018 | 95% |
| V–O | 1.637 | 1 | 0.0015 | 0.0015 | 0.0015 | 0.0015 | 0.0016 | 0.0018 | 95% |
| V–O | 1.638 | 1 | 0.0015 | 0.0015 | 0.0015 | 0.0015 | 0.0017 | 0.0019 | 95% |
| V–O | 1.638 | 1 | 0.0015 | 0.0015 | 0.0015 | 0.0015 | 0.0017 | 0.0019 | 95% |
| V–O | 1.640 | 1 | 0.0015 | 0.0015 | 0.0015 | 0.0016 | 0.0017 | 0.0019 | 95% |
| V–O | 1.642 | 1 | 0.0015 | 0.0015 | 0.0015 | 0.0016 | 0.0017 | 0.0019 | 95% |
| V–O | 1.642 | 1 | 0.0015 | 0.0015 | 0.0015 | 0.0016 | 0.0017 | 0.0019 | 95% |
| V–O | 1.643 | 1 | 0.0015 | 0.0015 | 0.0015 | 0.0016 | 0.0017 | 0.0019 | 95% |
| V–O | 1.644 | 1 | 0.0015 | 0.0015 | 0.0015 | 0.0016 | 0.0017 | 0.0019 | 94% |
| V–O | 1.645 | 1 | 0.0015 | 0.0015 | 0.0015 | 0.0016 | 0.0017 | 0.0019 | 94% |
| V–O | 1.645 | 1 | 0.0015 | 0.0015 | 0.0015 | 0.0016 | 0.0017 | 0.0019 | 95% |
| V–O | 1.646 | 1 | 0.0015 | 0.0015 | 0.0015 | 0.0016 | 0.0017 | 0.0019 | 95% |
| V–O | 1.646 | 1 | 0.0015 | 0.0015 | 0.0015 | 0.0016 | 0.0017 | 0.0019 | 94% |
| V–O | 1.647 | 1 | 0.0015 | 0.0015 | 0.0015 | 0.0016 | 0.0017 | 0.0019 | 95% |
| V–O | 1.648 | 1 | 0.0015 | 0.0015 | 0.0015 | 0.0016 | 0.0017 | 0.0019 | 95% |
| V–O | 1.648 | 1 | 0.0015 | 0.0015 | 0.0015 | 0.0016 | 0.0017 | 0.0019 | 94% |
| V–O | 1.649 | 1 | 0.0015 | 0.0015 | 0.0015 | 0.0016 | 0.0017 | 0.0019 | 94% |
| V–O | 1.649 | 1 | 0.0015 | 0.0015 | 0.0015 | 0.0016 | 0.0017 | 0.0019 | 94% |
| V–O | 1.649 | 1 | 0.0015 | 0.0015 | 0.0015 | 0.0016 | 0.0017 | 0.0020 | 94% |
| V–O | 1.649 | 1 | 0.0015 | 0.0015 | 0.0015 | 0.0016 | 0.0017 | 0.0019 | 95% |
| V–O | 1.655 | 1 | 0.0016 | 0.0016 | 0.0016 | 0.0016 | 0.0018 | 0.0020 | 95% |
| V–O | 1.655 | 1 | 0.0015 | 0.0016 | 0.0016 | 0.0016 | 0.0018 | 0.0020 | 94% |
| V–O | 1.655 | 1 | 0.0015 | 0.0016 | 0.0016 | 0.0016 | 0.0018 | 0.0020 | 94% |
| V–O | 1.656 | 1 | 0.0016 | 0.0016 | 0.0016 | 0.0016 | 0.0018 | 0.0021 | 94% |
| V–O | 1.803 | 1 | 0.0020 | 0.0020 | 0.0021 | 0.0023 | 0.0027 | 0.0032 | 91% |
| V–O | 1.804 | 1 | 0.0020 | 0.0020 | 0.0021 | 0.0023 | 0.0027 | 0.0033 | 91% |
| V–O | 1.805 | 1 | 0.0020 | 0.0020 | 0.0021 | 0.0023 | 0.0027 | 0.0033 | 91% |
| V–O | 1.805 | 1 | 0.0020 | 0.0020 | 0.0021 | 0.0023 | 0.0027 | 0.0033 | 91% |
| V–O | 1.806 | 1 | 0.0020 | 0.0020 | 0.0021 | 0.0023 | 0.0027 | 0.0033 | 91% |
| V–O | 1.806 | 1 | 0.0020 | 0.0020 | 0.0021 | 0.0023 | 0.0027 | 0.0033 | 90% |
| V–O | 1.807 | 1 | 0.0020 | 0.0020 | 0.0021 | 0.0023 | 0.0027 | 0.0033 | 91% |
| V–O | 1.807 | 1 | 0.0020 | 0.0020 | 0.0021 | 0.0023 | 0.0028 | 0.0033 | 92% |
| V–O | 1.807 | 1 | 0.0020 | 0.0020 | 0.0021 | 0.0023 | 0.0028 | 0.0033 | 90% |
| V–O | 1.807 | 1 | 0.0020 | 0.0020 | 0.0021 | 0.0023 | 0.0027 | 0.0033 | 92% |
| V–O | 1.808 | 1 | 0.0020 | 0.0020 | 0.0021 | 0.0023 | 0.0027 | 0.0033 | 92% |
| V–O | 1.808 | 1 | 0.0020 | 0.0021 | 0.0022 | 0.0023 | 0.0028 | 0.0034 | 93% |
| V–O | 1.808 | 1 | 0.0020 | 0.0020 | 0.0021 | 0.0023 | 0.0028 | 0.0033 | 92% |
| V–O | 1.808 | 1 | 0.0020 | 0.0021 | 0.0021 | 0.0023 | 0.0028 | 0.0033 | 91% |
| V–O | 1.809 | 1 | 0.0020 | 0.0021 | 0.0022 | 0.0024 | 0.0028 | 0.0034 | 92% |
| V–O | 1.809 | 1 | 0.0020 | 0.0021 | 0.0021 | 0.0023 | 0.0028 | 0.0033 | 92% |
| V–O | 1.809 | 1 | 0.0020 | 0.0020 | 0.0021 | 0.0023 | 0.0028 | 0.0033 | 92% |
| V–O | 1.810 | 1 | 0.0020 | 0.0021 | 0.0021 | 0.0023 | 0.0028 | 0.0033 | 91% |
| V–O | 1.810 | 1 | 0.0020 | 0.0020 | 0.0021 | 0.0023 | 0.0027 | 0.0033 | 91% |
| V–O | 1.810 | 1 | 0.0020 | 0.0021 | 0.0022 | 0.0024 | 0.0028 | 0.0034 | 92% |
| V–O | 1.810 | 1 | 0.0020 | 0.0020 | 0.0021 | 0.0023 | 0.0027 | 0.0033 | 91% |
| V–O | 1.811 | 1 | 0.0020 | 0.0020 | 0.0021 | 0.0023 | 0.0027 | 0.0033 | 90% |
| V–O | 1.811 | 1 | 0.0020 | 0.0020 | 0.0021 | 0.0023 | 0.0027 | 0.0033 | 91% |
| V–O | 1.811 | 1 | 0.0020 | 0.0021 | 0.0021 | 0.0023 | 0.0028 | 0.0033 | 91% |
| Rb–O | 2.766 | 1 | 0.0051 | 0.0063 | 0.0095 | 0.0132 | 0.0190 | 0.0250 | 66% |
| Rb–O | 2.774 | 1 | 0.0051 | 0.0064 | 0.0097 | 0.0135 | 0.0195 | 0.0257 | 65% |
| Rb–O | 2.831 | 1 | 0.0057 | 0.0076 | 0.0118 | 0.0166 | 0.0241 | 0.0318 | 62% |
| Rb–O | 2.854 | 1 | 0.0060 | 0.0080 | 0.0127 | 0.0179 | 0.0261 | 0.0344 | 59% |
| Rb–O | 2.858 | 1 | 0.0059 | 0.0081 | 0.0130 | 0.0184 | 0.0269 | 0.0354 | 58% |
| Rb–O | 2.860 | 1 | 0.0060 | 0.0081 | 0.0130 | 0.0184 | 0.0268 | 0.0353 | 58% |
| Rb–O | 2.860 | 1 | 0.0060 | 0.0081 | 0.0130 | 0.0184 | 0.0268 | 0.0354 | 57% |
| Rb–O | 2.863 | 1 | 0.0059 | 0.0082 | 0.0132 | 0.0188 | 0.0274 | 0.0361 | 58% |
| Rb–O | 2.919 | 1 | 0.0060 | 0.0085 | 0.0136 | 0.0193 | 0.0282 | 0.0372 | 54% |
| Rb–O | 2.934 | 1 | 0.0074 | 0.0108 | 0.0179 | 0.0256 | 0.0376 | 0.0498 | 44% |
| Rb–O | 2.947 | 1 | 0.0062 | 0.0091 | 0.0148 | 0.0211 | 0.0308 | 0.0407 | 50% |
| Rb–O | 2.948 | 1 | 0.0076 | 0.0110 | 0.0182 | 0.0262 | 0.0385 | 0.0509 | 39% |
| Rb–O | 2.949 | 1 | 0.0067 | 0.0094 | 0.0152 | 0.0217 | 0.0317 | 0.0419 | 44% |
| Rb–O | 2.955 | 1 | 0.0077 | 0.0116 | 0.0194 | 0.0280 | 0.0412 | 0.0545 | 40% |
| Rb–O | 2.959 | 1 | 0.0067 | 0.0101 | 0.0167 | 0.0239 | 0.0350 | 0.0463 | 53% |
| Rb–O | 2.963 | 1 | 0.0069 | 0.0097 | 0.0158 | 0.0226 | 0.0330 | 0.0437 | 40% |
| Rb–O | 2.971 | 1 | 0.0078 | 0.0116 | 0.0194 | 0.0280 | 0.0412 | 0.0545 | 40% |
| Rb–O | 2.973 | 1 | 0.0079 | 0.0119 | 0.0201 | 0.0290 | 0.0427 | 0.0565 | 36% |
| Rb–O | 2.974 | 1 | 0.0071 | 0.0100 | 0.0163 | 0.0232 | 0.0340 | 0.0450 | 42% |
| Rb–O | 2.987 | 1 | 0.0071 | 0.0102 | 0.0168 | 0.0240 | 0.0352 | 0.0465 | 37% |
| Rb–O | 2.987 | 1 | 0.0072 | 0.0102 | 0.0168 | 0.0240 | 0.0352 | 0.0466 | 40% |
| Rb–O | 2.988 | 1 | 0.0081 | 0.0124 | 0.0211 | 0.0305 | 0.0450 | 0.0596 | 33% |
| Rb–O | 2.990 | 1 | 0.0082 | 0.0126 | 0.0214 | 0.0309 | 0.0456 | 0.0604 | 33% |
| Rb–O | 3.000 | 1 | 0.0081 | 0.0123 | 0.0209 | 0.0302 | 0.0444 | 0.0589 | 36% |
| Rb–O | 3.000 | 1 | 0.0071 | 0.0113 | 0.0192 | 0.0276 | 0.0407 | 0.0539 | 48% |
| Rb–O | 3.007 | 1 | 0.0071 | 0.0112 | 0.0188 | 0.0271 | 0.0398 | 0.0527 | 48% |
| Rb–O | 3.007 | 1 | 0.0072 | 0.0116 | 0.0198 | 0.0286 | 0.0421 | 0.0558 | 47% |
| Rb–O | 3.013 | 1 | 0.0074 | 0.0112 | 0.0187 | 0.0269 | 0.0395 | 0.0523 | 36% |
| Rb–O | 3.025 | 1 | 0.0075 | 0.0114 | 0.0190 | 0.0274 | 0.0403 | 0.0534 | 36% |
| Rb–O | 3.033 | 1 | 0.0074 | 0.0120 | 0.0205 | 0.0297 | 0.0437 | 0.0579 | 45% |
| Rb–O | 3.039 | 1 | 0.0075 | 0.0113 | 0.0189 | 0.0272 | 0.0399 | 0.0529 | 31% |
| Rb–O | 3.048 | 1 | 0.0074 | 0.0123 | 0.0212 | 0.0306 | 0.0452 | 0.0598 | 41% |
| Ag–O | 2.368 | 1 | 0.0044 | 0.0066 | 0.0109 | 0.0154 | 0.0225 | 0.0296 | 61% |
| Ag–O | 2.387 | 1 | 0.0046 | 0.0070 | 0.0115 | 0.0163 | 0.0238 | 0.0314 | 57% |
| Ag–O | 2.389 | 1 | 0.0047 | 0.0074 | 0.0123 | 0.0176 | 0.0257 | 0.0339 | 58% |
| Ag–O | 2.391 | 1 | 0.0051 | 0.0070 | 0.0110 | 0.0154 | 0.0224 | 0.0295 | 64% |
| Ag–O | 2.403 | 1 | 0.0052 | 0.0072 | 0.0113 | 0.0159 | 0.0232 | 0.0306 | 63% |
| Ag–O | 2.413 | 1 | 0.0048 | 0.0078 | 0.0132 | 0.0189 | 0.0277 | 0.0366 | 51% |
| Ag–O | 2.415 | 1 | 0.0054 | 0.0074 | 0.0117 | 0.0165 | 0.0240 | 0.0316 | 63% |
| Ag–O | 2.416 | 1 | 0.0048 | 0.0078 | 0.0131 | 0.0188 | 0.0275 | 0.0363 | 53% |
| Ag–O | 2.417 | 1 | 0.0056 | 0.0079 | 0.0127 | 0.0180 | 0.0262 | 0.0346 | 59% |
| Ag–O | 2.423 | 1 | 0.0050 | 0.0080 | 0.0135 | 0.0194 | 0.0284 | 0.0376 | 50% |
| Ag–O | 2.434 | 1 | 0.0054 | 0.0077 | 0.0124 | 0.0176 | 0.0257 | 0.0339 | 58% |
| Ag–O | 2.437 | 1 | 0.0052 | 0.0086 | 0.0146 | 0.0210 | 0.0308 | 0.0407 | 49% |
| Ag–O | 2.454 | 1 | 0.0057 | 0.0082 | 0.0133 | 0.0190 | 0.0278 | 0.0367 | 58% |
| Ag–O | 2.461 | 1 | 0.0057 | 0.0085 | 0.0139 | 0.0199 | 0.0291 | 0.0385 | 54% |
| Ag–O | 2.475 | 1 | 0.0058 | 0.0101 | 0.0177 | 0.0256 | 0.0377 | 0.0499 | 42% |
| Ag–O | 2.509 | 1 | 0.0066 | 0.0102 | 0.0171 | 0.0247 | 0.0362 | 0.0480 | 43% |
| Ag–O | 2.513 | 1 | 0.0066 | 0.0104 | 0.0176 | 0.0253 | 0.0372 | 0.0493 | 48% |
| Ag–O | 2.513 | 1 | 0.0064 | 0.0098 | 0.0163 | 0.0235 | 0.0345 | 0.0456 | 47% |
| Ag–O | 2.515 | 1 | 0.0065 | 0.0101 | 0.0169 | 0.0244 | 0.0358 | 0.0474 | 46% |
| Ag–O | 2.520 | 1 | 0.0065 | 0.0101 | 0.0171 | 0.0246 | 0.0361 | 0.0478 | 44% |
| Ag–O | 2.527 | 1 | 0.0068 | 0.0107 | 0.0182 | 0.0262 | 0.0386 | 0.0511 | 40% |
| Ag–O | 2.550 | 1 | 0.0070 | 0.0118 | 0.0205 | 0.0297 | 0.0439 | 0.0582 | 33% |
| Ag–O | 2.552 | 1 | 0.0071 | 0.0118 | 0.0205 | 0.0297 | 0.0438 | 0.0580 | 35% |
| Ag–O | 2.572 | 1 | 0.0074 | 0.0124 | 0.0216 | 0.0313 | 0.0462 | 0.0612 | 33% |

Where a shell is narrow, a measurement sees its thermal σ² and the static variance of its lengths added together. By kind, and split at any gap of over 0.2 Å, these are:

| Pair | Contacts in the primitive cell | Mean length (Å) | Static variance (Å²) | Thermal σ² at 20 K (Å²) | At 300 K | Range of lengths (Å) | Range of σ² at 300 K |
| --- | --- | --- | --- | --- | --- | --- | --- |
| K–O | 28 | 2.768 | 0.0176 | 0.0074 | 0.0228 | 2.620 to 3.006 | 0.0127 to 0.0419 |
| V–O | 48 | 1.727 | 0.0066 | 0.0018 | 0.0019 | 1.636 to 1.811 | 0.0015 to 0.0024 |
| Rb–O | 32 | 2.946 | 0.0054 | 0.0069 | 0.0240 | 2.766 to 3.048 | 0.0132 to 0.0309 |
| Ag–O | 24 | 2.461 | 0.0036 | 0.0058 | 0.0214 | 2.368 to 2.572 | 0.0154 to 0.0313 |

### Pair distribution

Every pair within 13.5 Å adds a Gaussian of variance σ² at its distance. With ρᵢⱼ(r) the pairs of two elements per Å and per atom, each counted from both of its atoms, ρ the atoms per Å³ and w an element's weight, G(r) = Σ wᵢ·wⱼ·ρᵢⱼ(r)/(⟨w⟩²·r) − 4πr·ρ. Here ρ = 1/15.937. For X-rays w is taken as the atomic number, and for neutrons it is the natural element's scattering length in pymatgen's table. That length is negative for V, whose pairs with the other elements give negative peaks. At 300 K, in 1/Å²:

| r (Å) | X-rays | neutrons |
| --- | --- | --- |
| 1.20 | −0.95 | −0.95 |
| 1.30 | −1.03 | −1.03 |
| 1.40 | −1.10 | −1.10 |
| 1.50 | −1.18 | −1.18 |
| 1.60 | 0.54 | −1.54 |
| 1.70 | 0.18 | −1.58 |
| 1.80 | 1.11 | −1.81 |
| 1.90 | −1.11 | −1.56 |
| 2.00 | −1.56 | −1.56 |
| 2.10 | −1.58 | −1.56 |
| 2.20 | −1.41 | −1.35 |
| 2.30 | −1.01 | −0.86 |
| 2.40 | −0.66 | −0.40 |
| 2.50 | −0.65 | −0.23 |
| 2.60 | −0.74 | 0.42 |
| 2.70 | −0.55 | 2.72 |
| 2.80 | −0.28 | 5.03 |
| 2.90 | −0.44 | 4.20 |
| 3.00 | −1.01 | 1.37 |
| 3.10 | −1.41 | 0.03 |
| 3.20 | −1.47 | −0.32 |
| 3.30 | −0.57 | −0.29 |
| 3.40 | 0.78 | −0.06 |
| 3.50 | 1.93 | 0.19 |
| 3.60 | 3.57 | 0.27 |
| 3.70 | 4.06 | 0.13 |
| 3.80 | 2.98 | −0.19 |
| 3.90 | 1.67 | −0.61 |
| 4.00 | 0.67 | −1.02 |
| 4.10 | −0.01 | −1.36 |
| 4.20 | −0.33 | −1.60 |
| 4.30 | −0.47 | −1.71 |
| 4.40 | −0.56 | −1.60 |
| 4.50 | −0.47 | −1.25 |
| 4.60 | −0.45 | −0.59 |
| 4.70 | −0.48 | 0.25 |
| 4.80 | −0.26 | 0.98 |
| 4.90 | −0.07 | 1.36 |
| 5.00 | −0.21 | 1.36 |
| 5.10 | −0.56 | 1.13 |
| 5.20 | −0.87 | 0.79 |
| 5.30 | −1.00 | 0.42 |
| 5.40 | −0.99 | 0.22 |
| 5.50 | −0.91 | 0.38 |
| 5.60 | −0.88 | 0.71 |
| 5.70 | −0.93 | 0.87 |
| 5.80 | −1.07 | 0.66 |
| 5.90 | −1.13 | 0.08 |
| 6.00 | −0.77 | −0.48 |
| 6.10 | 0.11 | −0.75 |
| 6.20 | 1.11 | −0.74 |
| 6.30 | 1.66 | −0.64 |
| 6.40 | 1.51 | −0.63 |
| 6.50 | 0.82 | −0.76 |
| 6.60 | −0.01 | −0.91 |
| 6.70 | −0.63 | −0.95 |
| 6.80 | −0.87 | −0.83 |
| 6.90 | −0.71 | −0.60 |
| 7.00 | −0.19 | −0.29 |
| 7.10 | 0.60 | 0.06 |
| 7.20 | 1.50 | 0.45 |
| 7.30 | 2.23 | 0.87 |
| 7.40 | 2.46 | 1.25 |
| 7.50 | 2.06 | 1.44 |
| 7.60 | 1.27 | 1.30 |
| 7.70 | 0.38 | 0.86 |
| 7.80 | −0.46 | 0.30 |
| 7.90 | −1.15 | −0.18 |
| 8.00 | −1.60 | −0.43 |

### Kinetic energies and isotopes

An atom's kinetic energy K is half of its share of every mode's energy, and its mean force constant is its mass times its mean square angular frequency. K exceeds the classical 3kT/2 by an amount that, when hot, goes as the force constant over the mass, so among one element's sites the stiffest draws the heavy isotopes most. Modes too soft to count elsewhere are given their classical energy here. For a nominal isotope one unit heavier than the element's mean mass m, whether or not it has one, ln β = (K/kT − 3/2)/(m + 1), to first order in the mass. For the first site below at 300 K that is (54.325/25.852 − 1.5)/(16.00 + 1) = 35.38×10⁻³. Between two phases at equilibrium the difference of their 1000 ln β is the vibrational part of the fractionation, per thousand. In the heaviest elements the nucleus's size matters more.

| Element | Atoms | Nearest neighbour (Å) | K at 20 K (meV) | K at 300 K | K at 600 K | Force constant (N/m) | 1000 ln β at 300 K | At 600 K |
| --- | --- | --- | --- | --- | --- | --- | --- | --- |
| O | 1 | 1.643 | 36.489 | 54.325 | 86.628 | 246 | 35.38 | 10.32 |
| O | 1 | 1.644 | 36.464 | 54.283 | 86.602 | 245 | 35.28 | 10.29 |
| O | 1 | 1.642 | 36.753 | 54.322 | 86.611 | 245 | 35.37 | 10.30 |
| O | 1 | 1.637 | 36.895 | 54.770 | 86.936 | 255 | 36.39 | 10.67 |
| O | 1 | 1.806 | 40.375 | 54.923 | 86.597 | 240 | 36.74 | 10.29 |
| O | 1 | 1.807 | 40.229 | 54.848 | 86.558 | 239 | 36.57 | 10.24 |
| O | 1 | 1.808 | 39.513 | 54.701 | 86.533 | 239 | 36.23 | 10.21 |
| O | 1 | 1.805 | 40.329 | 54.966 | 86.627 | 241 | 36.84 | 10.32 |
| O | 1 | 1.655 | 37.068 | 54.061 | 86.376 | 238 | 34.78 | 10.04 |
| O | 1 | 1.647 | 38.631 | 55.001 | 86.958 | 254 | 36.92 | 10.70 |
| O | 1 | 1.649 | 38.247 | 54.845 | 86.872 | 252 | 36.56 | 10.60 |
| O | 1 | 1.646 | 38.589 | 55.008 | 86.968 | 255 | 36.93 | 10.71 |
| O | 1 | 1.638 | 37.149 | 54.779 | 86.925 | 255 | 36.41 | 10.66 |
| O | 1 | 1.638 | 36.823 | 54.733 | 86.910 | 254 | 36.31 | 10.64 |
| O | 1 | 1.646 | 36.106 | 54.190 | 86.552 | 244 | 35.07 | 10.23 |
| O | 1 | 1.648 | 36.060 | 54.096 | 86.483 | 242 | 34.86 | 10.16 |
| O | 1 | 1.807 | 39.695 | 54.774 | 86.549 | 239 | 36.40 | 10.23 |
| O | 1 | 1.808 | 39.648 | 54.744 | 86.537 | 239 | 36.33 | 10.22 |
| O | 1 | 1.806 | 40.450 | 55.034 | 86.658 | 242 | 36.99 | 10.36 |
| O | 1 | 1.807 | 40.345 | 54.887 | 86.570 | 239 | 36.66 | 10.26 |
| O | 1 | 1.649 | 38.724 | 55.000 | 86.951 | 254 | 36.91 | 10.69 |
| O | 1 | 1.649 | 38.490 | 54.876 | 86.876 | 252 | 36.63 | 10.60 |
| O | 1 | 1.655 | 37.662 | 54.290 | 86.501 | 241 | 35.30 | 10.18 |
| O | 1 | 1.656 | 37.262 | 54.118 | 86.404 | 239 | 34.91 | 10.07 |
| O | 1 | 1.645 | 36.282 | 54.198 | 86.551 | 244 | 35.09 | 10.23 |
| O | 1 | 1.642 | 36.600 | 54.337 | 86.634 | 246 | 35.41 | 10.33 |
| O | 1 | 1.636 | 36.980 | 54.855 | 86.996 | 257 | 36.58 | 10.74 |
| O | 1 | 1.640 | 36.836 | 54.424 | 86.683 | 248 | 35.60 | 10.38 |
| O | 1 | 1.804 | 40.357 | 54.942 | 86.624 | 241 | 36.78 | 10.32 |
| O | 1 | 1.803 | 40.568 | 55.074 | 86.695 | 243 | 37.08 | 10.40 |
| O | 1 | 1.805 | 40.329 | 54.904 | 86.593 | 240 | 36.69 | 10.28 |
| O | 1 | 1.807 | 39.619 | 54.741 | 86.549 | 240 | 36.32 | 10.23 |
| O | 1 | 1.649 | 38.310 | 54.834 | 86.859 | 252 | 36.54 | 10.58 |
| O | 1 | 1.655 | 37.239 | 54.133 | 86.418 | 239 | 34.94 | 10.08 |
| O | 1 | 1.645 | 38.538 | 55.020 | 86.982 | 255 | 36.96 | 10.72 |
| O | 1 | 1.648 | 38.557 | 54.971 | 86.943 | 254 | 36.85 | 10.68 |
| K | 1 | 2.758 | 10.693 | 39.870 | 78.108 | 34 | 1.05 | 0.27 |
| K | 1 | 2.666 | 12.013 | 40.153 | 78.251 | 43 | 1.33 | 0.34 |
| K | 1 | 2.620 | 14.223 | 40.754 | 78.557 | 62 | 1.91 | 0.48 |
| K | 1 | 2.621 | 13.852 | 40.654 | 78.506 | 59 | 1.81 | 0.46 |
| V | 1 | 1.643 | 37.066 | 54.375 | 86.487 | 764 | 11.62 | 3.33 |
| V | 1 | 1.644 | 37.439 | 54.572 | 86.617 | 776 | 11.76 | 3.37 |
| V | 1 | 1.642 | 37.067 | 54.386 | 86.495 | 765 | 11.62 | 3.33 |
| V | 1 | 1.637 | 37.427 | 54.608 | 86.650 | 779 | 11.79 | 3.39 |
| V | 1 | 1.638 | 37.305 | 54.569 | 86.627 | 777 | 11.76 | 3.38 |
| V | 1 | 1.638 | 37.309 | 54.583 | 86.634 | 778 | 11.77 | 3.38 |
| V | 1 | 1.645 | 37.444 | 54.591 | 86.628 | 777 | 11.78 | 3.38 |
| V | 1 | 1.646 | 37.327 | 54.565 | 86.612 | 776 | 11.76 | 3.37 |
| V | 1 | 1.645 | 37.444 | 54.571 | 86.612 | 776 | 11.76 | 3.37 |
| V | 1 | 1.642 | 37.143 | 54.402 | 86.504 | 766 | 11.64 | 3.33 |
| V | 1 | 1.636 | 37.434 | 54.605 | 86.649 | 779 | 11.79 | 3.39 |
| V | 1 | 1.640 | 37.077 | 54.360 | 86.480 | 764 | 11.60 | 3.32 |
| Rb | 1 | 2.860 | 8.021 | 39.410 | 77.874 | 43 | 0.28 | 0.07 |
| Rb | 1 | 2.766 | 8.773 | 39.542 | 77.941 | 52 | 0.34 | 0.09 |
| Rb | 1 | 2.854 | 8.065 | 39.418 | 77.879 | 44 | 0.29 | 0.07 |
| Rb | 1 | 2.831 | 8.190 | 39.441 | 77.890 | 45 | 0.30 | 0.07 |
| Ag | 1 | 2.389 | 6.977 | 39.270 | 77.804 | 43 | 0.17 | 0.04 |
| Ag | 1 | 2.403 | 7.165 | 39.298 | 77.818 | 45 | 0.18 | 0.05 |
| Ag | 1 | 2.387 | 7.279 | 39.322 | 77.830 | 47 | 0.19 | 0.05 |
| Ag | 1 | 2.368 | 7.279 | 39.325 | 77.832 | 47 | 0.19 | 0.05 |

## Ordering F1-11

The phonons are the learned potential's, from a supercell of 2700 atoms and a mesh of 6×6×6 wave vectors. Distances are those of its static structure, with no thermal expansion.

### Near contacts

Each row is a set of contacts that symmetry makes equal, in the first shell of its two elements. Two elements are listed if their shortest distance is within 1.25 times the larger of their nearest-neighbour distances. A shell ends at the widest gap in their distances that begins within 1.35 times the shortest. σ² is in Å². The last column is the share of the two atoms' separate motion at 300 K that their moving together removes.

| Pair | Length (Å) | In the primitive cell | σ² at 20 K | σ² at 100 K | σ² at 200 K | σ² at 300 K | σ² at 450 K | σ² at 600 K | Correlation |
| --- | --- | --- | --- | --- | --- | --- | --- | --- | --- |
| K–O | 2.619 | 2 | 0.0051 | 0.0063 | 0.0094 | 0.0129 | 0.0186 | 0.0244 | 65% |
| K–O | 2.619 | 2 | 0.0051 | 0.0063 | 0.0093 | 0.0129 | 0.0185 | 0.0243 | 65% |
| K–O | 2.626 | 2 | 0.0058 | 0.0067 | 0.0095 | 0.0129 | 0.0184 | 0.0241 | 68% |
| K–O | 2.626 | 2 | 0.0058 | 0.0067 | 0.0097 | 0.0132 | 0.0189 | 0.0247 | 68% |
| K–O | 2.639 | 2 | 0.0061 | 0.0071 | 0.0102 | 0.0141 | 0.0202 | 0.0265 | 65% |
| K–O | 2.643 | 2 | 0.0061 | 0.0071 | 0.0102 | 0.0140 | 0.0201 | 0.0264 | 64% |
| K–O | 2.710 | 2 | 0.0067 | 0.0082 | 0.0124 | 0.0174 | 0.0251 | 0.0331 | 60% |
| K–O | 2.753 | 2 | 0.0070 | 0.0092 | 0.0146 | 0.0206 | 0.0300 | 0.0396 | 52% |
| K–O | 2.898 | 2 | 0.0087 | 0.0124 | 0.0203 | 0.0290 | 0.0426 | 0.0564 | 36% |
| K–O | 2.911 | 2 | 0.0088 | 0.0126 | 0.0207 | 0.0296 | 0.0435 | 0.0575 | 32% |
| K–O | 2.912 | 2 | 0.0085 | 0.0124 | 0.0206 | 0.0296 | 0.0435 | 0.0575 | 38% |
| K–O | 2.925 | 2 | 0.0104 | 0.0166 | 0.0286 | 0.0415 | 0.0612 | 0.0812 | 24% |
| K–O | 2.933 | 2 | 0.0105 | 0.0166 | 0.0285 | 0.0414 | 0.0611 | 0.0810 | 22% |
| K–O | 2.975 | 2 | 0.0090 | 0.0144 | 0.0246 | 0.0355 | 0.0523 | 0.0693 | 27% |
| V–O | 1.634 | 2 | 0.0015 | 0.0015 | 0.0015 | 0.0015 | 0.0016 | 0.0018 | 95% |
| V–O | 1.635 | 2 | 0.0015 | 0.0015 | 0.0015 | 0.0015 | 0.0016 | 0.0018 | 94% |
| V–O | 1.639 | 2 | 0.0015 | 0.0015 | 0.0015 | 0.0015 | 0.0017 | 0.0019 | 94% |
| V–O | 1.641 | 2 | 0.0015 | 0.0015 | 0.0015 | 0.0016 | 0.0017 | 0.0019 | 95% |
| V–O | 1.645 | 2 | 0.0015 | 0.0015 | 0.0015 | 0.0016 | 0.0017 | 0.0019 | 95% |
| V–O | 1.647 | 2 | 0.0015 | 0.0015 | 0.0015 | 0.0016 | 0.0017 | 0.0020 | 95% |
| V–O | 1.648 | 2 | 0.0015 | 0.0015 | 0.0015 | 0.0016 | 0.0017 | 0.0020 | 95% |
| V–O | 1.649 | 2 | 0.0015 | 0.0015 | 0.0015 | 0.0016 | 0.0017 | 0.0020 | 94% |
| V–O | 1.651 | 2 | 0.0015 | 0.0015 | 0.0016 | 0.0016 | 0.0018 | 0.0020 | 95% |
| V–O | 1.652 | 2 | 0.0015 | 0.0015 | 0.0015 | 0.0016 | 0.0017 | 0.0020 | 95% |
| V–O | 1.653 | 2 | 0.0015 | 0.0015 | 0.0015 | 0.0016 | 0.0017 | 0.0020 | 94% |
| V–O | 1.657 | 2 | 0.0016 | 0.0016 | 0.0016 | 0.0016 | 0.0018 | 0.0020 | 94% |
| V–O | 1.806 | 2 | 0.0020 | 0.0020 | 0.0021 | 0.0023 | 0.0028 | 0.0033 | 91% |
| V–O | 1.806 | 2 | 0.0020 | 0.0020 | 0.0021 | 0.0023 | 0.0027 | 0.0033 | 90% |
| V–O | 1.806 | 2 | 0.0020 | 0.0020 | 0.0021 | 0.0023 | 0.0028 | 0.0033 | 92% |
| V–O | 1.806 | 2 | 0.0020 | 0.0020 | 0.0021 | 0.0023 | 0.0027 | 0.0033 | 90% |
| V–O | 1.807 | 2 | 0.0020 | 0.0020 | 0.0021 | 0.0023 | 0.0028 | 0.0033 | 92% |
| V–O | 1.808 | 2 | 0.0020 | 0.0020 | 0.0021 | 0.0023 | 0.0027 | 0.0033 | 91% |
| V–O | 1.809 | 2 | 0.0020 | 0.0021 | 0.0021 | 0.0023 | 0.0028 | 0.0033 | 91% |
| V–O | 1.809 | 2 | 0.0020 | 0.0020 | 0.0021 | 0.0023 | 0.0028 | 0.0033 | 91% |
| V–O | 1.809 | 2 | 0.0020 | 0.0020 | 0.0021 | 0.0023 | 0.0028 | 0.0033 | 91% |
| V–O | 1.810 | 2 | 0.0020 | 0.0020 | 0.0021 | 0.0023 | 0.0028 | 0.0034 | 92% |
| V–O | 1.810 | 2 | 0.0020 | 0.0020 | 0.0021 | 0.0023 | 0.0027 | 0.0033 | 90% |
| V–O | 1.811 | 2 | 0.0021 | 0.0021 | 0.0022 | 0.0024 | 0.0028 | 0.0034 | 91% |
| Rb–O | 2.796 | 2 | 0.0055 | 0.0069 | 0.0106 | 0.0148 | 0.0214 | 0.0281 | 66% |
| Rb–O | 2.809 | 2 | 0.0054 | 0.0070 | 0.0109 | 0.0154 | 0.0223 | 0.0294 | 63% |
| Rb–O | 2.846 | 2 | 0.0059 | 0.0079 | 0.0124 | 0.0175 | 0.0255 | 0.0337 | 59% |
| Rb–O | 2.886 | 2 | 0.0063 | 0.0088 | 0.0142 | 0.0203 | 0.0296 | 0.0391 | 57% |
| Rb–O | 2.909 | 2 | 0.0062 | 0.0087 | 0.0140 | 0.0199 | 0.0290 | 0.0383 | 57% |
| Rb–O | 2.940 | 2 | 0.0065 | 0.0096 | 0.0159 | 0.0227 | 0.0333 | 0.0440 | 55% |
| Rb–O | 2.943 | 2 | 0.0076 | 0.0111 | 0.0185 | 0.0266 | 0.0390 | 0.0517 | 41% |
| Rb–O | 2.943 | 2 | 0.0077 | 0.0112 | 0.0186 | 0.0268 | 0.0394 | 0.0522 | 39% |
| Rb–O | 2.944 | 2 | 0.0075 | 0.0107 | 0.0177 | 0.0255 | 0.0374 | 0.0495 | 41% |
| Rb–O | 2.954 | 2 | 0.0076 | 0.0112 | 0.0186 | 0.0268 | 0.0394 | 0.0521 | 39% |
| Rb–O | 2.988 | 2 | 0.0073 | 0.0106 | 0.0175 | 0.0250 | 0.0367 | 0.0486 | 39% |
| Rb–O | 3.001 | 2 | 0.0068 | 0.0108 | 0.0183 | 0.0264 | 0.0388 | 0.0513 | 46% |
| Rb–O | 3.007 | 2 | 0.0072 | 0.0108 | 0.0180 | 0.0258 | 0.0379 | 0.0501 | 35% |
| Rb–O | 3.029 | 2 | 0.0075 | 0.0112 | 0.0187 | 0.0269 | 0.0395 | 0.0523 | 32% |
| Rb–O | 3.037 | 2 | 0.0077 | 0.0115 | 0.0193 | 0.0277 | 0.0408 | 0.0540 | 30% |
| Rb–O | 3.087 | 2 | 0.0079 | 0.0137 | 0.0238 | 0.0346 | 0.0511 | 0.0677 | 39% |
| Ag–O | 2.370 | 2 | 0.0042 | 0.0063 | 0.0102 | 0.0144 | 0.0210 | 0.0277 | 57% |
| Ag–O | 2.377 | 2 | 0.0049 | 0.0063 | 0.0095 | 0.0133 | 0.0192 | 0.0253 | 67% |
| Ag–O | 2.414 | 2 | 0.0049 | 0.0081 | 0.0139 | 0.0200 | 0.0294 | 0.0389 | 52% |
| Ag–O | 2.430 | 2 | 0.0055 | 0.0080 | 0.0130 | 0.0185 | 0.0270 | 0.0356 | 60% |
| Ag–O | 2.433 | 2 | 0.0056 | 0.0078 | 0.0126 | 0.0179 | 0.0261 | 0.0345 | 51% |
| Ag–O | 2.442 | 2 | 0.0056 | 0.0091 | 0.0155 | 0.0224 | 0.0329 | 0.0435 | 52% |
| Ag–O | 2.443 | 2 | 0.0057 | 0.0079 | 0.0127 | 0.0181 | 0.0264 | 0.0348 | 51% |
| Ag–O | 2.460 | 2 | 0.0060 | 0.0089 | 0.0146 | 0.0209 | 0.0306 | 0.0405 | 46% |
| Ag–O | 2.504 | 2 | 0.0066 | 0.0109 | 0.0188 | 0.0271 | 0.0400 | 0.0529 | 46% |
| Ag–O | 2.544 | 2 | 0.0066 | 0.0135 | 0.0244 | 0.0358 | 0.0530 | 0.0703 | 29% |
| Ag–O | 2.554 | 2 | 0.0074 | 0.0129 | 0.0227 | 0.0330 | 0.0488 | 0.0647 | 44% |
| Ag–O | 2.560 | 2 | 0.0070 | 0.0111 | 0.0188 | 0.0271 | 0.0400 | 0.0529 | 41% |

Where a shell is narrow, a measurement sees its thermal σ² and the static variance of its lengths added together. By kind, and split at any gap of over 0.2 Å, these are:

| Pair | Contacts in the primitive cell | Mean length (Å) | Static variance (Å²) | Thermal σ² at 20 K (Å²) | At 300 K | Range of lengths (Å) | Range of σ² at 300 K |
| --- | --- | --- | --- | --- | --- | --- | --- |
| K–O | 28 | 2.771 | 0.0195 | 0.0074 | 0.0232 | 2.619 to 2.975 | 0.0129 to 0.0415 |
| V–O | 48 | 1.727 | 0.0066 | 0.0018 | 0.0019 | 1.634 to 1.811 | 0.0015 to 0.0024 |
| Rb–O | 32 | 2.945 | 0.0062 | 0.0069 | 0.0239 | 2.796 to 3.087 | 0.0148 to 0.0346 |
| Ag–O | 24 | 2.461 | 0.0039 | 0.0058 | 0.0224 | 2.370 to 2.560 | 0.0133 to 0.0358 |

### Pair distribution

Every pair within 13.5 Å adds a Gaussian of variance σ² at its distance. With ρᵢⱼ(r) the pairs of two elements per Å and per atom, each counted from both of its atoms, ρ the atoms per Å³ and w an element's weight, G(r) = Σ wᵢ·wⱼ·ρᵢⱼ(r)/(⟨w⟩²·r) − 4πr·ρ. Here ρ = 1/15.951. For X-rays w is taken as the atomic number, and for neutrons it is the natural element's scattering length in pymatgen's table. That length is negative for V, whose pairs with the other elements give negative peaks. At 300 K, in 1/Å²:

| r (Å) | X-rays | neutrons |
| --- | --- | --- |
| 1.20 | −0.95 | −0.95 |
| 1.30 | −1.02 | −1.02 |
| 1.40 | −1.10 | −1.10 |
| 1.50 | −1.18 | −1.18 |
| 1.60 | 0.54 | −1.54 |
| 1.70 | 0.19 | −1.58 |
| 1.80 | 1.10 | −1.81 |
| 1.90 | −1.10 | −1.56 |
| 2.00 | −1.56 | −1.56 |
| 2.10 | −1.57 | −1.56 |
| 2.20 | −1.40 | −1.33 |
| 2.30 | −0.99 | −0.83 |
| 2.40 | −0.66 | −0.39 |
| 2.50 | −0.67 | −0.24 |
| 2.60 | −0.75 | 0.44 |
| 2.70 | −0.56 | 2.71 |
| 2.80 | −0.28 | 4.97 |
| 2.90 | −0.45 | 4.15 |
| 3.00 | −1.05 | 1.35 |
| 3.10 | −1.49 | 0.05 |
| 3.20 | −1.56 | −0.23 |
| 3.30 | −0.63 | −0.21 |
| 3.40 | 0.70 | −0.07 |
| 3.50 | 2.09 | 0.07 |
| 3.60 | 3.86 | 0.13 |
| 3.70 | 4.15 | 0.07 |
| 3.80 | 2.74 | −0.15 |
| 3.90 | 1.38 | −0.51 |
| 4.00 | 0.60 | −0.93 |
| 4.10 | 0.08 | −1.31 |
| 4.20 | −0.27 | −1.60 |
| 4.30 | −0.53 | −1.73 |
| 4.40 | −0.63 | −1.61 |
| 4.50 | −0.49 | −1.23 |
| 4.60 | −0.37 | −0.59 |
| 4.70 | −0.36 | 0.21 |
| 4.80 | −0.22 | 0.92 |
| 4.90 | −0.15 | 1.28 |
| 5.00 | −0.32 | 1.31 |
| 5.10 | −0.58 | 1.14 |
| 5.20 | −0.77 | 0.79 |
| 5.30 | −0.83 | 0.39 |
| 5.40 | −0.79 | 0.22 |
| 5.50 | −0.77 | 0.46 |
| 5.60 | −0.80 | 0.85 |
| 5.70 | −0.81 | 1.02 |
| 5.80 | −0.91 | 0.76 |
| 5.90 | −1.08 | 0.13 |
| 6.00 | −0.84 | −0.51 |
| 6.10 | −0.02 | −0.86 |
| 6.20 | 0.94 | −0.87 |
| 6.30 | 1.48 | −0.72 |
| 6.40 | 1.35 | −0.65 |
| 6.50 | 0.76 | −0.74 |
| 6.60 | 0.04 | −0.87 |
| 6.70 | −0.56 | −0.92 |
| 6.80 | −0.89 | −0.85 |
| 6.90 | −0.83 | −0.65 |
| 7.00 | −0.33 | −0.36 |
| 7.10 | 0.51 | −0.01 |
| 7.20 | 1.46 | 0.38 |
| 7.30 | 2.24 | 0.84 |
| 7.40 | 2.56 | 1.31 |
| 7.50 | 2.24 | 1.57 |
| 7.60 | 1.39 | 1.43 |
| 7.70 | 0.38 | 0.92 |
| 7.80 | −0.48 | 0.29 |
| 7.90 | −1.08 | −0.19 |
| 8.00 | −1.51 | −0.43 |

### Kinetic energies and isotopes

An atom's kinetic energy K is half of its share of every mode's energy, and its mean force constant is its mass times its mean square angular frequency. K exceeds the classical 3kT/2 by an amount that, when hot, goes as the force constant over the mass, so among one element's sites the stiffest draws the heavy isotopes most. Modes too soft to count elsewhere are given their classical energy here. For a nominal isotope one unit heavier than the element's mean mass m, whether or not it has one, ln β = (K/kT − 3/2)/(m + 1), to first order in the mass. For the first site below at 300 K that is (54.578/25.852 − 1.5)/(16.00 + 1) = 35.95×10⁻³. Between two phases at equilibrium the difference of their 1000 ln β is the vibrational part of the fractionation, per thousand. In the heaviest elements the nucleus's size matters more.

| Element | Atoms | Nearest neighbour (Å) | K at 20 K (meV) | K at 300 K | K at 600 K | Force constant (N/m) | 1000 ln β at 300 K | At 600 K |
| --- | --- | --- | --- | --- | --- | --- | --- | --- |
| O | 2 | 1.639 | 36.874 | 54.578 | 86.798 | 251 | 35.95 | 10.52 |
| O | 2 | 1.641 | 36.459 | 54.269 | 86.590 | 245 | 35.25 | 10.28 |
| O | 2 | 1.806 | 40.636 | 55.038 | 86.662 | 242 | 37.00 | 10.36 |
| O | 2 | 1.806 | 39.286 | 54.575 | 86.458 | 237 | 35.95 | 10.13 |
| O | 2 | 1.652 | 38.274 | 54.713 | 86.767 | 249 | 36.26 | 10.48 |
| O | 2 | 1.645 | 38.424 | 54.965 | 86.951 | 254 | 36.83 | 10.69 |
| O | 2 | 1.634 | 37.392 | 55.010 | 87.083 | 259 | 36.94 | 10.84 |
| O | 2 | 1.635 | 37.367 | 54.987 | 87.071 | 259 | 36.89 | 10.83 |
| O | 2 | 1.647 | 36.226 | 54.081 | 86.462 | 241 | 34.82 | 10.13 |
| O | 2 | 1.648 | 35.766 | 54.009 | 86.436 | 241 | 34.66 | 10.10 |
| O | 2 | 1.807 | 40.490 | 55.030 | 86.657 | 242 | 36.98 | 10.35 |
| O | 2 | 1.806 | 40.534 | 55.051 | 86.672 | 242 | 37.03 | 10.37 |
| O | 2 | 1.809 | 39.530 | 54.665 | 86.497 | 238 | 36.15 | 10.17 |
| O | 2 | 1.806 | 39.858 | 54.662 | 86.448 | 236 | 36.14 | 10.12 |
| O | 2 | 1.657 | 37.717 | 54.269 | 86.480 | 241 | 35.25 | 10.15 |
| O | 2 | 1.653 | 38.612 | 54.856 | 86.846 | 251 | 36.59 | 10.57 |
| O | 2 | 1.649 | 38.301 | 54.871 | 86.886 | 252 | 36.62 | 10.62 |
| O | 2 | 1.651 | 37.629 | 54.360 | 86.557 | 243 | 35.46 | 10.24 |
| K | 2 | 2.619 | 14.341 | 40.789 | 78.576 | 64 | 1.94 | 0.49 |
| K | 2 | 2.710 | 11.053 | 39.938 | 78.142 | 36 | 1.12 | 0.28 |
| V | 2 | 1.639 | 37.435 | 54.546 | 86.598 | 774 | 11.74 | 3.37 |
| V | 2 | 1.641 | 37.251 | 54.517 | 86.586 | 773 | 11.72 | 3.36 |
| V | 2 | 1.634 | 37.097 | 54.422 | 86.530 | 769 | 11.65 | 3.34 |
| V | 2 | 1.635 | 37.414 | 54.604 | 86.647 | 779 | 11.79 | 3.39 |
| V | 2 | 1.647 | 37.083 | 54.409 | 86.508 | 766 | 11.64 | 3.33 |
| V | 2 | 1.645 | 37.350 | 54.561 | 86.608 | 775 | 11.75 | 3.37 |
| Rb | 2 | 2.796 | 8.513 | 39.500 | 77.920 | 49 | 0.32 | 0.08 |
| Rb | 1 | 2.886 | 7.735 | 39.365 | 77.852 | 40 | 0.26 | 0.07 |
| Rb | 1 | 2.846 | 8.305 | 39.461 | 77.900 | 47 | 0.31 | 0.08 |
| Ag | 2 | 2.414 | 6.992 | 39.277 | 77.808 | 43 | 0.18 | 0.04 |
| Ag | 1 | 2.370 | 7.690 | 39.405 | 77.873 | 54 | 0.22 | 0.06 |
| Ag | 1 | 2.442 | 6.970 | 39.263 | 77.801 | 42 | 0.17 | 0.04 |

## Limits

As a test, six supercells were drawn from the harmonic phonons' own distribution of displacements, with zero-point motion. This is the rms force that the harmonic constants miss in them, as a share of the whole, at the first of 100, 300 and 600 K where it passes 40%. The test's supercell is smaller than the phonons', and has harmonic constants of its own. A large share need not shift an element's mean frequency much.

| T (K) | All atoms of ordering F1-1 | O | K | V | Rb | Ag |
| --- | --- | --- | --- | --- | --- | --- |
| 300 | 31% | 34% | 38% | 27% | 39% | 58% |
| 600 | 46% | 51% | 48% | 38% | 51% | 73% |

| T (K) | All atoms of ordering F1-3 | O | K | V | Rb | Ag |
| --- | --- | --- | --- | --- | --- | --- |
| 300 | 29% | 32% | 45% | 24% | 41% | 51% |
| 600 | 45% | 50% | 59% | 36% | 52% | 68% |

| T (K) | All atoms of ordering F1-11 | O | K | V | Rb | Ag |
| --- | --- | --- | --- | --- | --- | --- |
| 300 | 31% | 35% | 38% | 26% | 38% | 54% |
| 600 | 46% | 52% | 52% | 36% | 55% | 76% |

The motion is harmonic, so the peaks are symmetric. These values have no error bar of their own. With the force constants interpolated between the supercell's own wave vectors, ordering F1-3 has imaginary modes down to 0.46i THz, which are left out of any sum that meets them. At q = (−1/7, −1/7, −1/7) in the conventional cell's reciprocal axes, interpolation gives 0.46i THz, and a supercell that holds that wave vector gives 0.35 THz. So that mode is an artefact of the interpolation. False softness tends to overstate the atoms' thermal motion, and makes other values that hang on the lowest modes less sure. In ordering F1-1 46% of the rms force at 600 K isn't harmonic, so its values at that temperature and above are rough. For Ag in ordering F1-1 58% of the rms force isn't harmonic at 300 K, so that element's motion is rough from there. In ordering F1-3 45% of the rms force at 600 K isn't harmonic, so its values at that temperature and above are rough. For Ag in ordering F1-3 51% of the rms force isn't harmonic at 300 K, so that element's motion is rough from there. In ordering F1-11 46% of the rms force at 600 K isn't harmonic, so its values at that temperature and above are rough. For Ag in ordering F1-11 54% of the rms force isn't harmonic at 300 K, so that element's motion is rough from there. No separate long-range electric term is added to the phonons, so the splitting of longitudinal from transverse optical modes is missing at Γ and rough near it.
